# Polymorphs under pressure: MnAg2B12O21, polymorph S1

DFT here is VASP in r²SCAN+rVV10.

The nominal charges in MnAg2B12O21 are Mn +2, Ag +2, B +3 and O -2.

## The polymorphs of MnAg2B12O21 under pressure

Pressure favours the denser polymorph, since its free energy rises at a rate equal to its volume. All are counted from S1, which has the lowest free energy at 300 K among those calculated in DFT, though it need not have the lowest static energy. To first order, one that lies ΔF above it and differs in volume by ΔV overtakes it at P = −ΔF/ΔV, where one GPa times one Å³ is 6.2415 meV. The static energy ΔE gives a second estimate, without vibrations or the orderings' entropy.

No new runs are needed for this. A static energy is that of the polymorph's lowest state, as it was relaxed for the ranking in r²SCAN+rVV10 without a U and with spins started parallel, with no spin–orbit coupling, and a volume is the mean over its states by their shares at 300 K. The free energies are those of the polymorphs' ranking, which adds the learned potential's harmonic vibrations and the orderings' entropy to DFT's energies. A relaxation settles a volume only roughly, so a ΔV within a chosen 0.5%, here 0.05 Å³/atom, is taken to leave the crossing unresolved.

| polymorph | volume (Å³/atom) | ΔV (Å³/atom) | ΔF at 300 K (meV/atom) | static ΔE (meV/atom) | crossing at 300 K (GPa) | static crossing (GPa) |
| --- | --- | --- | --- | --- | --- | --- |
| S1 | 10.024 | 0.000 | 0.00 | 0.00 | — | — |
| S3 | 10.337 | +0.313 | +1.44 | +0.90 | none | none |
| S2 | 9.852 | -0.172 | +5.97 | +5.67 | 5.56 | 5.28 |
| S11 | 10.487 | +0.463 | +6.83 | +8.11 | none | none |
| S5 | 11.019 | +0.995 | +8.04 | +8.13 | none | none |
| S7 | 9.856 | -0.168 | +9.02 | +9.96 | 8.60 | 9.50 |
| F1 | 10.281 | +0.257 | +17.17 | +14.62 | none | none |
| S38 | 10.150 | +0.126 | +24.29 | +27.80 | none | none |
| S291 | 10.602 | +0.578 | +25.63 | +26.53 | none | none |
| S48 | 13.474 | +3.450 | +27.28 | +29.93 | none | none |
| S153 | 9.236 | -0.788 | +30.37 | +27.43 | 6.17 | 5.58 |
| S86 | 13.020 | +2.996 | +41.90 | +46.17 | none | none |

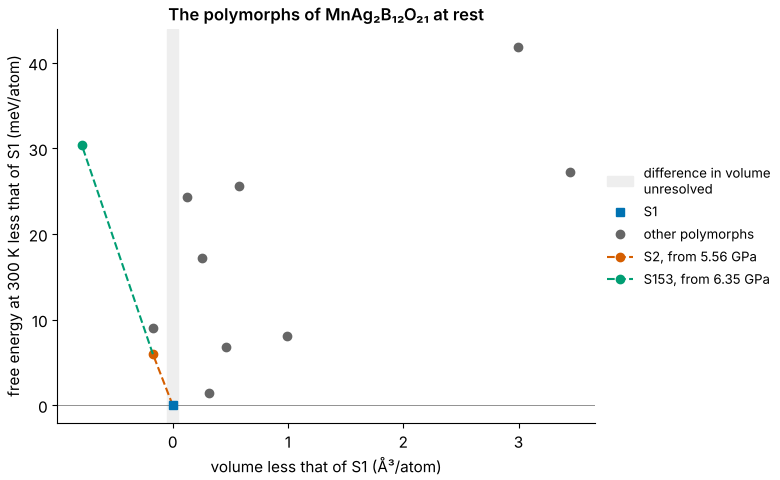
Each polymorph's free energy at 300 K against its static volume, both counted from those of S1. Pressure favours the points to the left. A dashed line leads to each polymorph that takes over, and its steepness is proportional to the pressure at which it does.

First order neglects that two polymorphs may compress differently, so it holds only at a pressure that is small beside the bulk modulus. That of S1 is 78.8 GPa, and the order is followed to a fifth of it, 15.8 GPa. At 300 K, S2 takes over from S1 at 5.97/(0.172 × 6.2415) = 5.56 GPa. Moving their difference in volume by 0.05 either way makes that 4.31 to 7.84 GPa, and each meV per atom of error in their free energies moves it by 0.93 GPa. At 300 K, S153 takes over from S2 at 24.40/(0.616 × 6.2415) = 6.35 GPa. Moving their difference in volume by 0.05 either way makes that 5.87 to 6.91 GPa, and each meV per atom of error in their free energies moves it by 0.26 GPa.

### How far to trust it

The thermal terms are the learned potential's and harmonic, which is poor for a polymorph with soft modes, and nothing here measures their error. The volumes are static ones at rest, so thermal expansion is left out. Only polymorphs that were calculated in DFT are compared, so a denser one that is high at rest would be missed, and so would decomposition into other compounds. The first-order comparison has no U, whose effect on that order wasn't calculated.
